# Thermal expansion and heat capacity: Mn2Cu2Sn2O9, polymorph F1

The nominal charges in Mn2Cu2Sn2O9 are Mn +4, Cu +1, Sn +4 and O -2.

The phonons here are calculated in the learned interatomic potential that was used for the structure search.

A harmonic crystal doesn't expand. A real one does because its frequencies change with strain, so that straining it can lower the phonons' free energy at the cost of some elastic energy. Two routes are taken. The first expands to first order about the static structure, which gives every direction. The second finds the least of the free energy over several volumes, which also gives the bulk modulus against temperature, but it keeps the static shape of the cell at each volume. Neither includes the change of frequency that the phonons' own amplitudes bring.

Polymorph F1's values are those of ordering F1-1 (P-1, 30 atoms) alone. It stands for 100% of the weight at 300 K, which is its own and that of any other orderings that weren't calculated and are assigned to it. It is periodic, so disorder among the sites isn't included.

## Polymorph F1

The ordering (P-1, 30 atoms) was taken from DFT and relaxed again in the learned potential, since phonons need a structure at rest in the forces that are used. Its volume went from 10.899 to 10.850 Å³ per atom, a change of −0.5%, and the furthest that an atom moved within the cell was 0.264 Å. The conventional cell is then a = 5.561, b = 8.161 and c = 8.388 Å, with α = 112.9°, β = 106.1° and γ = 97.0°.

The force constants come from moving each of the 30 atoms of the primitive cell by ±0.02 Å along three axes, in a supercell of 3540 atoms whose shortest repeat is 35.2 Å. On a mesh of 10×8×8 wave vectors, which avoids Γ, the frequencies reach 23.46 THz and average 11.14 THz. The lowest is 0.43 THz, so none is imaginary.

The mesh's modes are spread as follows, per atom of the crystal. Each mode is divided among the elements by their shares of its kinetic energy.

| Frequency (THz) | All | O | Mn | Cu | Sn |
| --- | --- | --- | --- | --- | --- |
| 0.00 to 0.78 | 0.0008 | 0.0002 | 0.0001 | 0.0002 | 0.0003 |
| 0.78 to 1.56 | 0.0082 | 0.0018 | 0.0014 | 0.0019 | 0.0032 |
| 1.56 to 2.35 | 0.0417 | 0.0058 | 0.0041 | 0.0195 | 0.0123 |
| 2.35 to 3.13 | 0.1100 | 0.0149 | 0.0098 | 0.0530 | 0.0324 |
| 3.13 to 3.91 | 0.1495 | 0.0222 | 0.0174 | 0.0533 | 0.0567 |
| 3.91 to 4.69 | 0.1702 | 0.0272 | 0.0264 | 0.0635 | 0.0531 |
| 4.69 to 5.47 | 0.1767 | 0.0361 | 0.0438 | 0.0430 | 0.0538 |
| 5.47 to 6.26 | 0.1482 | 0.0384 | 0.0410 | 0.0313 | 0.0375 |
| 6.26 to 7.04 | 0.1427 | 0.0468 | 0.0328 | 0.0334 | 0.0297 |
| 7.04 to 7.82 | 0.1560 | 0.0536 | 0.0368 | 0.0299 | 0.0358 |
| 7.82 to 8.60 | 0.1155 | 0.0527 | 0.0229 | 0.0194 | 0.0206 |
| 8.60 to 9.39 | 0.1159 | 0.0663 | 0.0245 | 0.0087 | 0.0164 |
| 9.39 to 10.17 | 0.1006 | 0.0698 | 0.0206 | 0.0039 | 0.0063 |
| 10.17 to 10.95 | 0.0865 | 0.0546 | 0.0223 | 0.0043 | 0.0052 |
| 10.95 to 11.73 | 0.1154 | 0.0895 | 0.0154 | 0.0046 | 0.0060 |
| 11.73 to 12.51 | 0.1158 | 0.0957 | 0.0118 | 0.0037 | 0.0046 |
| 12.51 to 13.30 | 0.1286 | 0.1144 | 0.0069 | 0.0032 | 0.0042 |
| 13.30 to 14.08 | 0.1104 | 0.0986 | 0.0053 | 0.0037 | 0.0029 |
| 14.08 to 14.86 | 0.0956 | 0.0847 | 0.0056 | 0.0028 | 0.0025 |
| 14.86 to 15.64 | 0.1248 | 0.1096 | 0.0094 | 0.0032 | 0.0026 |
| 15.64 to 16.42 | 0.1049 | 0.0938 | 0.0052 | 0.0034 | 0.0025 |
| 16.42 to 17.21 | 0.1158 | 0.1045 | 0.0049 | 0.0042 | 0.0022 |
| 17.21 to 17.99 | 0.1032 | 0.0948 | 0.0045 | 0.0020 | 0.0020 |
| 17.99 to 18.77 | 0.1039 | 0.0960 | 0.0051 | 0.0010 | 0.0017 |
| 18.77 to 19.55 | 0.0897 | 0.0800 | 0.0075 | 0.0007 | 0.0015 |
| 19.55 to 20.33 | 0.0665 | 0.0592 | 0.0057 | 0.0005 | 0.0011 |
| 20.33 to 21.12 | 0.0545 | 0.0505 | 0.0028 | 0.0004 | 0.0008 |
| 21.12 to 21.90 | 0.0592 | 0.0550 | 0.0027 | 0.0004 | 0.0011 |
| 21.90 to 22.68 | 0.0294 | 0.0274 | 0.0012 | 0.0004 | 0.0004 |
| 22.68 to 23.46 | 0.0597 | 0.0561 | 0.0023 | 0.0006 | 0.0007 |

### Heat capacity and entropy

With x = hν/kT, a mode adds k·x²eˣ/(eˣ − 1)² to the heat capacity, k[x/(eˣ − 1) − ln(1 − e⁻ˣ)] to the entropy, and hν/2 + kT ln(1 − e⁻ˣ) to the free energy. These are averaged over the mesh, and given per atom. The mean square frequency is 157.84 THz², which corresponds to a Debye temperature of (h/k)·√(5⟨ν²⟩/3) = 778 K.

| T (K) | Free energy (meV) | Energy (meV) | Entropy (k) | Cv (k) | Cv (J/(g K)) |
| --- | --- | --- | --- | --- | --- |
| 0 | 69.13 | 69.13 | 0.0000 | 0.0000 | 0.0000 |
| 30 | 69.12 | 69.18 | 0.0256 | 0.0834 | 0.0168 |
| 40 | 69.08 | 69.29 | 0.0616 | 0.1755 | 0.0354 |
| 50 | 69.01 | 69.49 | 0.1123 | 0.2846 | 0.0574 |
| 75 | 68.59 | 70.42 | 0.2828 | 0.5765 | 0.1163 |
| 100 | 67.76 | 71.97 | 0.4877 | 0.8585 | 0.1731 |
| 125 | 66.48 | 74.10 | 0.7078 | 1.1202 | 0.2259 |
| 150 | 64.71 | 76.77 | 0.9334 | 1.3579 | 0.2739 |
| 200 | 59.72 | 83.52 | 1.3808 | 1.7534 | 0.3536 |
| 250 | 52.84 | 91.74 | 1.8053 | 2.0472 | 0.4129 |
| 300 | 44.21 | 101.04 | 2.1985 | 2.2603 | 0.4559 |
| 350 | 33.95 | 111.13 | 2.5591 | 2.4149 | 0.4871 |
| 400 | 22.20 | 121.79 | 2.8894 | 2.5287 | 0.5100 |
| 450 | 9.09 | 132.88 | 3.1924 | 2.6138 | 0.5272 |
| 500 | −5.28 | 144.29 | 3.4713 | 2.6786 | 0.5402 |
| 600 | −37.38 | 167.79 | 3.9682 | 2.7686 | 0.5584 |
| 700 | −73.48 | 191.91 | 4.3997 | 2.8261 | 0.5700 |
| 800 | −113.06 | 216.44 | 4.7797 | 2.8649 | 0.5778 |
| 900 | −155.74 | 241.26 | 5.1188 | 2.8922 | 0.5833 |
| 1000 | −201.19 | 266.27 | 5.4246 | 2.9120 | 0.5873 |

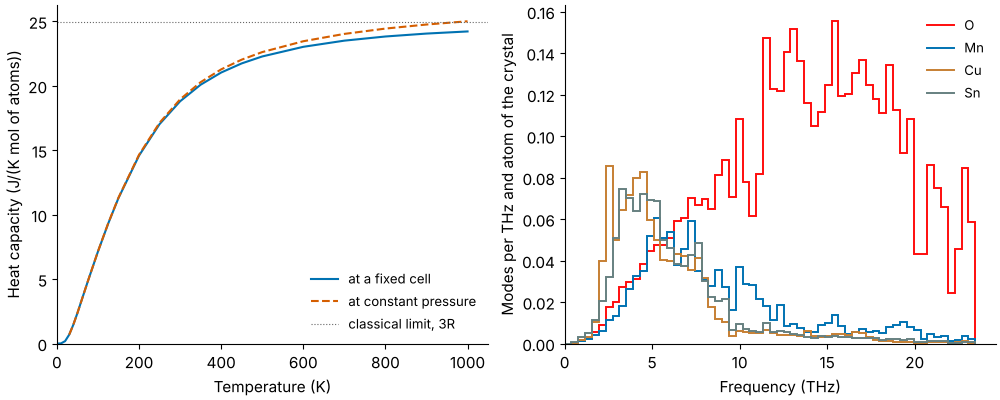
The lattice's heat capacity in F1 (left), and the density of the phonons from which it comes, divided among the elements by their shares of each mode's kinetic energy (right).

### Stiffness

The cell was strained by ±0.6% in each of the six Voigt directions, with shears as engineering strains, and its atoms were relaxed each time. x, y and z are the Cartesian axes in which the conventional cell's unit vectors are a = (1.000, 0.000, 0.000), b = (−0.122, 0.993, 0.000), c = (−0.277, −0.425, 0.862). Stresses are in GPa, and positive in tension.

| Strain | xx | yy | zz | yz | xz | xy | Energy (meV/atom) | Largest shift (Å) |
| --- | --- | --- | --- | --- | --- | --- | --- | --- |
| +xx | 1.795 | 0.619 | 0.772 | −0.008 | −0.030 | 0.103 | 0.368 | 0.013 |
| −xx | −1.877 | −0.647 | −0.803 | 0.002 | 0.035 | −0.100 | 0.378 | 0.012 |
| +yy | 0.616 | 1.610 | 0.728 | −0.071 | 0.030 | 0.087 | 0.330 | 0.008 |
| −yy | −0.651 | −1.672 | −0.762 | 0.069 | −0.032 | −0.091 | 0.339 | 0.008 |
| +zz | 0.771 | 0.726 | 1.693 | −0.106 | −0.035 | −0.021 | 0.346 | 0.006 |
| −zz | −0.807 | −0.764 | −1.727 | 0.106 | 0.036 | 0.024 | 0.351 | 0.006 |
| +yz | −0.006 | −0.071 | −0.111 | 0.526 | −0.009 | −0.003 | 0.108 | 0.005 |
| −yz | 0.004 | 0.069 | 0.100 | −0.527 | 0.009 | 0.002 | 0.108 | 0.005 |
| +xz | −0.033 | 0.031 | −0.041 | −0.007 | 0.539 | −0.040 | 0.111 | 0.006 |
| −xz | 0.031 | −0.031 | 0.030 | 0.009 | −0.536 | 0.041 | 0.110 | 0.006 |
| +xy | 0.102 | 0.088 | −0.024 | −0.003 | −0.040 | 0.420 | 0.086 | 0.004 |
| −xy | −0.101 | −0.092 | 0.021 | 0.002 | 0.041 | −0.422 | 0.087 | 0.004 |

Each column of the stiffness is the difference between two such stresses over 0.012. So C₁₁ = (1.795 − (−1.877))/0.012 = 306.0 GPa. Making the matrix symmetric and giving it the relaxed structure's symmetry changes no entry by more than 0.2 GPa.

| C (GPa) | xx | yy | zz | yz | xz | xy |
| --- | --- | --- | --- | --- | --- | --- |
| xx | 306.0 | 105.6 | 131.4 | −0.9 | −5.4 | 16.9 |
| yy | 105.6 | 273.5 | 124.2 | −11.6 | 5.1 | 15.0 |
| zz | 131.4 | 124.2 | 285.0 | −17.6 | −5.9 | −3.8 |
| yz | −0.9 | −11.6 | −17.6 | 87.7 | −1.4 | −0.5 |
| xz | −5.4 | 5.1 | −5.9 | −1.4 | 89.6 | −6.7 |
| xy | 16.9 | 15.0 | −3.8 | −0.5 | −6.7 | 70.2 |

Its least eigenvalue is 64.1 GPa, so it resists every strain. Its inverse is the compliance S, and one over the sum of S's upper left nine entries is the static bulk modulus under even pressure, 173.1 GPa.

### Grüneisen parameters

The force constants were calculated again in each of the twelve strained cells. A mode with eigenvector e and angular frequency ω then has γᵢ = −⟨e|∂D/∂εᵢ|e⟩/(2ω²) = −∂ln ω/∂εᵢ, where D is the dynamical matrix, and its volume parameter is the mean of γ along x, y and z. The optical modes at Γ are these. Modes within 0.005 THz share their mean. No separate long-range electric term is added to the phonons, so the splitting of longitudinal from transverse optical modes is missing at Γ and rough near it.

| Mode | THz | Mostly | γ xx | γ yy | γ zz | γ volume |
| --- | --- | --- | --- | --- | --- | --- |
| 4 | 2.40 | Cu 79% | 13.21 | 5.25 | 2.00 | 6.82 |
| 5 | 2.80 | Sn 56% | −0.02 | 0.85 | −2.07 | −0.41 |
| 6 | 2.87 | Cu 67% | 1.90 | 2.24 | 1.31 | 1.82 |
| 7 | 3.36 | O 41% | 0.37 | −0.35 | −2.47 | −0.82 |
| 8 | 3.43 | Cu 48% | 1.21 | 1.12 | −0.12 | 0.74 |
| 9 | 3.68 | Mn 58% | −0.76 | 1.30 | 1.51 | 0.68 |
| 10 | 3.84 | Cu 65% | 2.14 | 1.08 | 1.06 | 1.43 |
| 11 | 3.99 | Cu 55% | 3.15 | 2.03 | 1.27 | 2.15 |
| 12 | 4.01 | Cu 38% | 1.67 | 0.39 | 0.10 | 0.72 |
| 13 | 4.23 | Sn 64% | 0.64 | 0.67 | 0.20 | 0.50 |
| 14 | 4.40 | Cu 65% | 1.71 | 0.56 | 1.11 | 1.13 |
| 15 | 4.44 | Cu 55% | 1.70 | 0.39 | 1.23 | 1.10 |
| 16 | 4.71 | Mn 54% | 0.49 | 1.37 | 1.54 | 1.13 |
| 17 | 4.81 | Sn 41% | 0.16 | 0.42 | 0.18 | 0.25 |
| 18 | 4.98 | Mn 59% | 0.27 | 2.25 | 2.32 | 1.61 |
| 19 | 5.02 | Sn 59% | 2.74 | 1.00 | 1.30 | 1.68 |
| 20 | 5.31 | O 41% | −0.12 | 1.09 | 0.62 | 0.53 |
| 21 | 5.53 | Sn 53% | 0.42 | 0.99 | 0.53 | 0.65 |
| 22 | 5.97 | Mn 46% | 1.03 | 2.29 | 1.33 | 1.55 |
| 23 | 6.07 | Mn 36% | 0.53 | 1.44 | 0.65 | 0.87 |
| 24 | 6.31 | Cu 40% | 1.90 | 1.27 | 0.53 | 1.23 |
| 25 | 6.54 | Cu 38% | 1.52 | 0.61 | 0.72 | 0.95 |
| 26 | 6.57 | Cu 40% | 0.90 | 0.73 | 0.43 | 0.68 |
| 27 | 6.94 | Sn 39% | 1.14 | 1.17 | 0.54 | 0.95 |
| 28 | 7.01 | Sn 32% | 1.15 | 1.09 | 1.05 | 1.10 |
| 29 | 7.02 | O 34% | 1.27 | 0.83 | 0.68 | 0.93 |
| 30 | 7.12 | Sn 40% | 1.82 | 2.28 | 1.64 | 1.91 |
| 31 | 7.45 | O 45% | 1.06 | 0.47 | 0.19 | 0.57 |
| 32 | 7.54 | Mn 48% | 0.70 | 1.35 | 0.65 | 0.90 |
| 33 | 7.58 | Cu 44% | 1.55 | 1.00 | 0.95 | 1.17 |
| 34 | 7.85 | O 55% | 0.55 | 1.75 | 1.34 | 1.21 |
| 35 | 8.16 | O 69% | 0.82 | 1.05 | 0.63 | 0.83 |
| 36 | 8.37 | O 50% | 1.21 | 1.60 | 0.93 | 1.24 |
| 37 | 8.44 | Cu 32% | 1.17 | 0.88 | 0.92 | 0.99 |
| 38 | 8.97 | O 42% | 1.10 | 0.99 | 1.18 | 1.09 |
| 39 | 9.02 | O 58% | 1.55 | 0.99 | 0.46 | 1.00 |
| 40 | 9.05 | O 70% | 1.23 | 1.06 | 0.97 | 1.09 |
| 41 | 9.37 | O 77% | 1.00 | 1.76 | 1.04 | 1.27 |
| 42 | 9.89 | O 87% | 0.54 | 1.68 | 2.37 | 1.53 |
| 43 | 10.13 | O 56% | 0.85 | 1.33 | 1.37 | 1.18 |
| 44 | 10.24 | O 71% | 0.69 | 0.50 | 0.51 | 0.57 |
| 45 | 10.45 | O 72% | 1.01 | 1.59 | 1.85 | 1.48 |
| 46 | 10.73 | O 67% | 1.47 | 0.94 | 1.16 | 1.19 |
| 47 | 11.04 | O 71% | 2.09 | 1.35 | 1.79 | 1.74 |
| 48 | 11.31 | O 77% | 1.50 | 1.48 | 1.74 | 1.57 |
| 49 | 11.57 | O 91% | 1.28 | 1.14 | 1.24 | 1.22 |
| 50 | 11.83 | O 89% | 1.18 | 0.83 | 1.24 | 1.08 |
| 51 | 11.83 | O 81% | 1.18 | 0.83 | 1.24 | 1.08 |
| 52 | 12.34 | Mn 53% | 0.78 | 0.71 | 1.25 | 0.92 |
| 53 | 12.58 | O 94% | 0.79 | 1.08 | 1.05 | 0.98 |
| 54 | 12.73 | O 88% | 1.32 | 0.83 | 1.45 | 1.20 |
| 55 | 12.90 | O 95% | 1.19 | 0.15 | 1.51 | 0.95 |
| 56 | 12.91 | O 88% | 0.73 | 1.24 | 0.78 | 0.91 |
| 57 | 12.94 | O 83% | 1.53 | 0.82 | 2.00 | 1.45 |
| 58 | 13.24 | O 85% | 0.70 | 0.89 | 1.44 | 1.01 |
| 59 | 13.50 | O 93% | 1.41 | 0.99 | 1.48 | 1.29 |
| 60 | 13.73 | O 89% | 0.80 | 0.81 | 1.27 | 0.96 |
| 61 | 13.86 | O 83% | 0.24 | 1.69 | 1.19 | 1.04 |
| 62 | 14.54 | O 93% | 1.06 | 1.70 | 0.89 | 1.22 |
| 63 | 14.93 | O 82% | 1.55 | 1.03 | 1.62 | 1.40 |
| 64 | 14.98 | O 93% | 1.40 | 0.94 | 1.33 | 1.22 |
| 65 | 15.21 | O 96% | 1.83 | 1.07 | 1.43 | 1.44 |
| 66 | 15.43 | O 80% | 1.83 | 0.82 | 1.21 | 1.29 |
| 67 | 15.75 | O 86% | 1.28 | 0.98 | 1.17 | 1.15 |
| 68 | 15.95 | O 83% | 1.74 | 0.80 | 1.23 | 1.26 |
| 69 | 16.09 | O 89% | 1.30 | 0.91 | 1.34 | 1.18 |
| 70 | 16.27 | O 89% | 1.56 | 1.14 | 1.50 | 1.40 |
| 71 | 16.39 | O 84% | 1.61 | 0.90 | 1.29 | 1.27 |
| 72 | 16.65 | O 90% | 1.61 | 1.04 | 1.08 | 1.25 |
| 73 | 16.97 | O 91% | 1.84 | 0.90 | 1.25 | 1.33 |
| 74 | 17.01 | O 92% | 0.79 | 1.19 | 0.91 | 0.96 |
| 75 | 17.05 | O 93% | 0.39 | 1.80 | 1.08 | 1.09 |
| 76 | 17.86 | O 95% | 1.00 | 1.35 | 1.51 | 1.29 |
| 77 | 18.04 | O 93% | 1.02 | 1.43 | 1.49 | 1.31 |
| 78 | 18.25 | O 95% | 1.09 | 1.04 | 1.08 | 1.07 |
| 79 | 18.41 | O 97% | 1.46 | 0.49 | 0.67 | 0.87 |
| 80 | 18.54 | O 89% | 1.39 | 1.32 | 1.31 | 1.34 |
| 81 | 18.75 | O 88% | 1.43 | 1.28 | 1.39 | 1.37 |
| 82 | 18.83 | O 97% | 1.69 | 0.88 | 1.18 | 1.25 |
| 83 | 19.91 | O 79% | 1.40 | 0.68 | 1.13 | 1.07 |
| 84 | 20.09 | O 98% | 1.09 | 1.14 | 1.32 | 1.19 |
| 85 | 20.82 | O 89% | 1.27 | 1.04 | 1.34 | 1.22 |
| 86 | 21.20 | O 94% | 1.57 | 0.88 | 1.23 | 1.23 |
| 87 | 21.23 | O 96% | 1.65 | 0.77 | 1.06 | 1.16 |
| 88 | 21.50 | O 95% | 1.14 | 0.97 | 1.83 | 1.32 |
| 89 | 23.00 | O 93% | 1.26 | 0.85 | 1.61 | 1.24 |
| 90 | 23.40 | O 96% | 1.25 | 0.91 | 1.45 | 1.21 |

Over the whole mesh, with the branches numbered by frequency at each wave vector:

| Branch | Range (THz) | Mean γ | Its standard deviation | Heat capacity at 300 K (k) | Mostly |
| --- | --- | --- | --- | --- | --- |
| 1 | 0.43 to 2.49 | 3.19 | 1.94 | 0.992 | Cu 55% |
| 2 | 0.49 to 2.68 | 3.81 | 3.78 | 0.989 | Cu 46% |
| 3 | 0.87 to 3.02 | 3.32 | 2.20 | 0.986 | Cu 48% |
| 4 | 2.36 to 3.14 | 2.98 | 2.21 | 0.983 | Cu 43% |
| 5 | 2.58 to 3.39 | 1.39 | 1.08 | 0.980 | Sn 41% |
| 6 | 2.88 to 3.52 | 1.23 | 0.93 | 0.978 | Sn 40% |
| 7 | 3.08 to 3.71 | 1.05 | 0.66 | 0.975 | Sn 39% |
| 8 | 3.30 to 3.92 | 0.85 | 0.63 | 0.973 | Sn 37% |
| 9 | 3.44 to 4.05 | 0.83 | 0.43 | 0.970 | Sn 39% |
| 10 | 3.56 to 4.24 | 1.05 | 0.38 | 0.967 | Cu 37% |
| 11 | 3.79 to 4.36 | 1.01 | 0.34 | 0.965 | Cu 40% |
| 12 | 4.00 to 4.52 | 1.12 | 0.35 | 0.962 | Cu 41% |
| 13 | 4.13 to 4.61 | 1.13 | 0.34 | 0.960 | Cu 39% |
| 14 | 4.30 to 4.78 | 1.04 | 0.36 | 0.957 | Cu 35% |
| 15 | 4.44 to 4.97 | 0.87 | 0.45 | 0.954 | Sn 32% |
| 16 | 4.50 to 5.11 | 1.01 | 0.44 | 0.951 | Sn 29% |
| 17 | 4.79 to 5.30 | 1.09 | 0.33 | 0.948 | Sn 31% |
| 18 | 4.96 to 5.47 | 1.03 | 0.33 | 0.945 | Sn 32% |
| 19 | 5.03 to 5.57 | 1.11 | 0.34 | 0.942 | Sn 31% |
| 20 | 5.21 to 5.78 | 0.91 | 0.36 | 0.939 | Mn 27% |
| 21 | 5.33 to 5.88 | 0.86 | 0.28 | 0.936 | Sn 29% |
| 22 | 5.42 to 6.13 | 1.01 | 0.27 | 0.931 | Mn 32% |
| 23 | 5.61 to 6.26 | 0.98 | 0.25 | 0.927 | Mn 28% |
| 24 | 5.78 to 6.44 | 1.07 | 0.23 | 0.923 | O 28% |
| 25 | 5.94 to 6.57 | 0.94 | 0.34 | 0.919 | O 33% |
| 26 | 6.25 to 6.74 | 0.94 | 0.33 | 0.914 | O 33% |
| 27 | 6.47 to 6.98 | 0.97 | 0.27 | 0.910 | O 31% |
| 28 | 6.61 to 7.11 | 0.96 | 0.24 | 0.905 | O 34% |
| 29 | 6.81 to 7.25 | 1.11 | 0.24 | 0.901 | O 32% |
| 30 | 7.01 to 7.45 | 0.86 | 0.21 | 0.896 | O 33% |
| 31 | 7.19 to 7.55 | 0.91 | 0.20 | 0.892 | O 35% |
| 32 | 7.34 to 7.75 | 1.02 | 0.19 | 0.888 | O 35% |
| 33 | 7.51 to 7.86 | 1.04 | 0.15 | 0.883 | O 34% |
| 34 | 7.68 to 8.10 | 1.00 | 0.21 | 0.877 | O 43% |
| 35 | 7.89 to 8.44 | 0.90 | 0.16 | 0.870 | O 45% |
| 36 | 7.97 to 8.56 | 0.81 | 0.16 | 0.866 | O 49% |
| 37 | 8.37 to 8.78 | 1.17 | 0.15 | 0.857 | O 45% |
| 38 | 8.57 to 9.08 | 1.03 | 0.14 | 0.850 | O 59% |
| 39 | 8.84 to 9.24 | 1.05 | 0.15 | 0.843 | O 57% |
| 40 | 8.98 to 9.40 | 1.01 | 0.12 | 0.837 | O 60% |
| 41 | 9.26 to 9.91 | 1.21 | 0.21 | 0.825 | O 73% |
| 42 | 9.65 to 10.21 | 1.29 | 0.24 | 0.817 | O 72% |
| 43 | 9.82 to 10.25 | 1.05 | 0.22 | 0.810 | O 62% |
| 44 | 9.94 to 10.56 | 1.12 | 0.22 | 0.803 | O 64% |
| 45 | 10.19 to 10.81 | 1.30 | 0.16 | 0.793 | O 66% |
| 46 | 10.38 to 11.21 | 1.17 | 0.18 | 0.783 | O 61% |
| 47 | 10.98 to 11.50 | 1.37 | 0.16 | 0.769 | O 73% |
| 48 | 11.26 to 11.70 | 1.39 | 0.21 | 0.762 | O 79% |
| 49 | 11.49 to 11.93 | 1.30 | 0.14 | 0.754 | O 84% |
| 50 | 11.63 to 12.06 | 1.32 | 0.15 | 0.749 | O 82% |
| 51 | 11.81 to 12.40 | 1.28 | 0.12 | 0.741 | O 86% |
| 52 | 12.02 to 12.54 | 1.19 | 0.14 | 0.732 | O 75% |
| 53 | 12.23 to 12.72 | 1.12 | 0.14 | 0.724 | O 87% |
| 54 | 12.38 to 12.87 | 1.11 | 0.16 | 0.718 | O 87% |
| 55 | 12.67 to 13.12 | 1.01 | 0.16 | 0.710 | O 91% |
| 56 | 12.90 to 13.34 | 1.01 | 0.11 | 0.702 | O 90% |
| 57 | 13.01 to 13.70 | 1.10 | 0.15 | 0.694 | O 89% |
| 58 | 13.21 to 13.84 | 1.16 | 0.11 | 0.687 | O 89% |
| 59 | 13.45 to 14.13 | 1.14 | 0.15 | 0.678 | O 91% |
| 60 | 13.62 to 14.30 | 1.15 | 0.19 | 0.670 | O 87% |
| 61 | 13.87 to 14.49 | 1.21 | 0.10 | 0.658 | O 90% |
| 62 | 14.35 to 14.76 | 1.26 | 0.11 | 0.649 | O 88% |
| 63 | 14.58 to 15.07 | 1.26 | 0.09 | 0.639 | O 87% |
| 64 | 14.81 to 15.34 | 1.26 | 0.08 | 0.629 | O 89% |
| 65 | 14.90 to 15.50 | 1.26 | 0.13 | 0.622 | O 89% |
| 66 | 15.12 to 15.67 | 1.26 | 0.13 | 0.616 | O 87% |
| 67 | 15.44 to 15.83 | 1.15 | 0.12 | 0.608 | O 86% |
| 68 | 15.69 to 16.13 | 1.21 | 0.11 | 0.598 | O 90% |
| 69 | 15.83 to 16.42 | 1.24 | 0.10 | 0.588 | O 91% |
| 70 | 16.21 to 16.68 | 1.15 | 0.10 | 0.580 | O 90% |
| 71 | 16.40 to 16.93 | 1.24 | 0.11 | 0.571 | O 90% |
| 72 | 16.57 to 17.12 | 1.12 | 0.12 | 0.564 | O 90% |
| 73 | 16.84 to 17.39 | 1.17 | 0.13 | 0.556 | O 90% |
| 74 | 17.01 to 17.57 | 1.16 | 0.13 | 0.547 | O 91% |
| 75 | 17.11 to 17.89 | 1.17 | 0.12 | 0.538 | O 92% |
| 76 | 17.43 to 18.12 | 1.19 | 0.12 | 0.529 | O 92% |
| 77 | 17.74 to 18.38 | 1.22 | 0.15 | 0.519 | O 92% |
| 78 | 18.09 to 18.58 | 1.10 | 0.13 | 0.509 | O 94% |
| 79 | 18.28 to 18.78 | 1.19 | 0.13 | 0.502 | O 92% |
| 80 | 18.57 to 19.13 | 1.23 | 0.09 | 0.492 | O 91% |
| 81 | 18.74 to 19.40 | 1.24 | 0.08 | 0.484 | O 90% |
| 82 | 18.85 to 19.63 | 1.20 | 0.09 | 0.476 | O 88% |
| 83 | 19.55 to 19.96 | 1.16 | 0.05 | 0.462 | O 92% |
| 84 | 19.76 to 20.56 | 1.12 | 0.04 | 0.452 | O 86% |
| 85 | 20.33 to 21.08 | 1.22 | 0.03 | 0.430 | O 94% |
| 86 | 20.83 to 21.27 | 1.16 | 0.03 | 0.419 | O 93% |
| 87 | 21.17 to 22.06 | 1.14 | 0.06 | 0.404 | O 92% |
| 88 | 21.45 to 22.60 | 1.26 | 0.05 | 0.388 | O 93% |
| 89 | 22.52 to 23.17 | 1.24 | 0.05 | 0.364 | O 94% |
| 90 | 22.76 to 23.46 | 1.18 | 0.03 | 0.356 | O 94% |

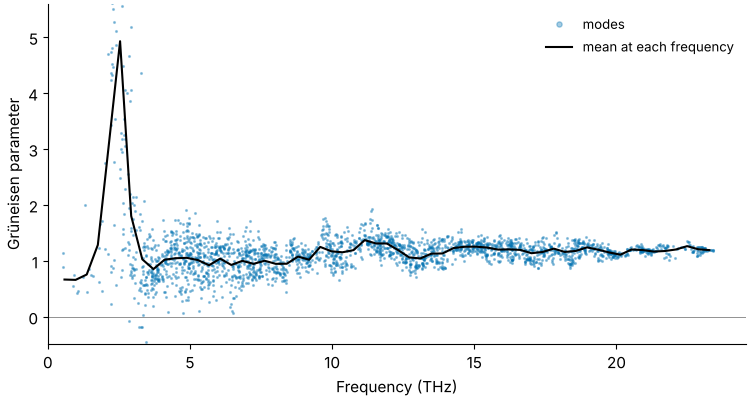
The volume Grüneisen parameters of 2,500 modes of F1 picked at random from the mesh, of which 24 lie outside the plot. A positive one softens as the crystal swells. Modes with a negative one hold 0.4% of the heat capacity at 300 K.

### Expansion to first order

Warming at a fixed cell builds up a thermal pressure, positive in compression, whose slope with temperature is Σ c·γᵢ/V over the modes, where c is a mode's heat capacity. Letting the cell yield turns that into α = S·Σ c·γ/V. At 300 K, Cv = 2.2603 k per atom and V = 10.850 Å³ per atom, so Cv/V = 2.8761 MPa/K.

| Direction | γ, weighted by heat capacity | Thermal pressure's slope (MPa/K) | α (10⁻⁶/K) |
| --- | --- | --- | --- |
| xx | 1.450 | 4.169 | 10.02 |
| yy | 1.183 | 3.402 | 7.61 |
| zz | 1.057 | 3.039 | 2.86 |
| yz | 0.037 | 0.105 | 2.87 |
| xz | 0.015 | 0.042 | 0.55 |
| xy | −0.009 | −0.027 | −4.20 |

The first three add up to a volume coefficient of 20.5×10⁻⁶/K, and the shears are engineering strains. The tensor's principal values are 2.4, 6.9, 11.3×10⁻⁶/K. Zero-point motion alone swells the static cell by 0.68% in volume. The heat capacity at constant pressure adds T·V·α·C·α, which is 0.0181 k per atom at 300 K.

| T (K) | γ = αBV/Cv | α along a (10⁻⁶/K) | along b | along c | α volume | Volume over the static one (%) | Cp (J/(K mol of atoms)) |
| --- | --- | --- | --- | --- | --- | --- | --- |
| 30 | 2.235 | 1.27 | 0.59 | −0.35 | 1.37 | 0.676 | 0.693 |
| 40 | 1.969 | 2.19 | 1.15 | −0.58 | 2.54 | 0.678 | 1.459 |
| 50 | 1.772 | 2.99 | 1.72 | −0.75 | 3.71 | 0.681 | 2.368 |
| 75 | 1.510 | 4.48 | 3.06 | −0.91 | 6.40 | 0.694 | 4.798 |
| 100 | 1.396 | 5.57 | 4.18 | −0.76 | 8.81 | 0.713 | 7.149 |
| 125 | 1.336 | 6.45 | 5.09 | −0.39 | 11.00 | 0.738 | 9.334 |
| 150 | 1.300 | 7.21 | 5.83 | 0.09 | 12.98 | 0.768 | 11.323 |
| 200 | 1.263 | 8.44 | 6.92 | 1.09 | 16.27 | 0.841 | 14.644 |
| 250 | 1.244 | 9.35 | 7.66 | 1.94 | 18.72 | 0.929 | 17.127 |
| 300 | 1.234 | 10.02 | 8.16 | 2.59 | 20.50 | 1.027 | 18.944 |
| 350 | 1.227 | 10.51 | 8.51 | 3.08 | 21.79 | 1.133 | 20.276 |
| 400 | 1.223 | 10.87 | 8.76 | 3.45 | 22.73 | 1.245 | 21.269 |
| 450 | 1.220 | 11.13 | 8.94 | 3.73 | 23.44 | 1.360 | 22.024 |
| 500 | 1.218 | 11.34 | 9.08 | 3.94 | 23.98 | 1.479 | 22.611 |
| 600 | 1.215 | 11.62 | 9.27 | 4.24 | 24.74 | 1.723 | 23.452 |
| 700 | 1.214 | 11.81 | 9.39 | 4.43 | 25.22 | 1.973 | 24.021 |
| 800 | 1.213 | 11.93 | 9.47 | 4.56 | 25.54 | 2.227 | 24.433 |
| 900 | 1.212 | 12.02 | 9.52 | 4.65 | 25.77 | 2.483 | 24.749 |
| 1000 | 1.212 | 12.08 | 9.56 | 4.72 | 25.93 | 2.742 | 25.001 |

Under 30 K the mesh is too coarse for the few modes that count.

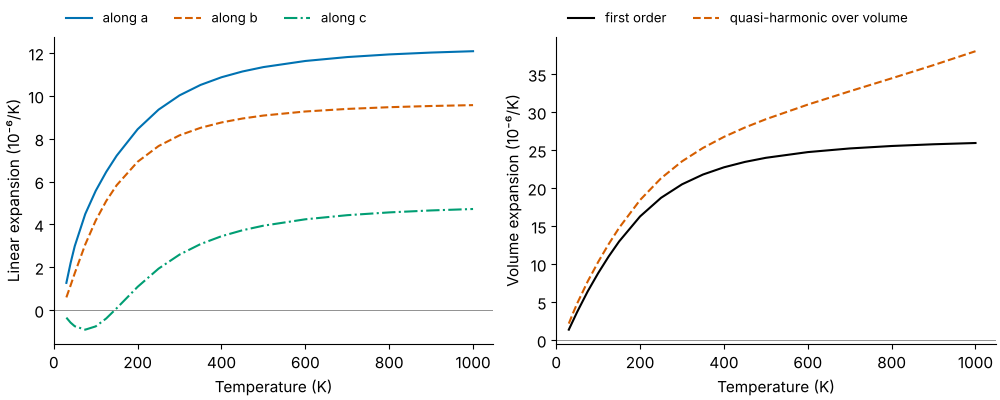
The coefficients of thermal expansion of F1, along the conventional cell's axes to first order (left) and of its volume (right). The quasi-harmonic curve ends where its least free energy leaves the volumes in the fit, or at 1,000 K.

### The quasi-harmonic approximation over volume

At each of these volumes the cell's shape and the atoms were relaxed in the static potential, and the phonons were calculated again. Energies are in meV per atom, the static one being measured from the static minimum.

| Change (%) | Volume (Å³/atom) | Static energy | Static pressure (GPa) | Lowest mode (THz) | Mean (THz) | Phonons' free energy at 0 K | 300 K | 600 K | 900 K | In the fit |
| --- | --- | --- | --- | --- | --- | --- | --- | --- | --- | --- |
| −3.5 | 10.471 | 7.73 | 6.761 | 0.43 | 11.606 | 72.00 | 48.36 | −30.54 | −145.92 | yes |
| −2.0 | 10.633 | 2.45 | 3.688 | 0.43 | 11.404 | 70.75 | 46.59 | −33.43 | −150.06 | yes |
| −1.0 | 10.742 | 0.60 | 1.788 | 0.43 | 11.273 | 69.93 | 45.40 | −35.39 | −152.87 | yes |
| 0.0 | 10.850 | 0.00 | 0.000 | 0.43 | 11.144 | 69.13 | 44.21 | −37.38 | −155.74 | yes |
| 1.0 | 10.959 | 0.57 | −1.675 | 0.42 | 11.017 | 68.35 | 42.99 | −39.44 | −158.71 | yes |
| 2.0 | 11.067 | 2.24 | −3.239 | 0.42 | 10.894 | 67.58 | 41.75 | −41.54 | −161.75 | yes |
| 3.5 | 11.230 | 6.64 | −5.380 | 0.41 | 10.718 | 66.49 | 39.87 | −44.80 | −166.48 | yes |
| 5.0 | 11.393 | 13.09 | −7.266 | 0.41i | 10.551 | 65.46 | 38.15 | −47.57 | −170.33 | no |
| 7.0 | 11.610 | 24.40 | −9.355 | 1.13i | 10.360 | 64.30 | 36.68 | −49.65 | −172.98 | no |
| 9.5 | 11.881 | 42.02 | −11.395 | 0.40 | 10.186 | 63.19 | 34.52 | −53.94 | −179.72 | no |

Modes that are imaginary or under 0.1 THz are left out of the sums, and take their entropy with them. So the fit uses the longest run of volumes round the static one in which a real lowest mode keeps a third of its frequency, the share that is left out changes by under 0.05%, the cell relaxed, and the results lie on smooth curves.

The static energy is fitted by a third-order Birch–Murnaghan curve, which gives the calculated pressures within 0.02 GPa, and the phonons' free energy by a parabola, which misses it at 300 K by at most 0.009 meV per atom. Their sum F is least at the equilibrium volume. There B = V·∂²F/∂V², α = (∂s/∂V)/B with s the entropy, and Cp = Cv + T·V·B·α².

| T (K) | Volume (Å³/atom) | B (GPa) | α volume (10⁻⁶/K) | The same to first order | Cp (J/(K mol of atoms)) |
| --- | --- | --- | --- | --- | --- |
| 0 | 10.9241 | 168.9 | 0.0 | 0.0 | 0.000 |
| 50 | 10.9251 | 168.5 | 4.8 | 3.7 | 2.415 |
| 75 | 10.9268 | 167.9 | 7.7 | 6.4 | 4.860 |
| 100 | 10.9292 | 167.2 | 10.3 | 8.8 | 7.226 |
| 125 | 10.9325 | 166.5 | 12.6 | 11.0 | 9.425 |
| 150 | 10.9363 | 165.7 | 14.8 | 13.0 | 11.426 |
| 200 | 10.9454 | 164.0 | 18.4 | 16.3 | 14.763 |
| 250 | 10.9562 | 162.1 | 21.3 | 18.7 | 17.256 |
| 300 | 10.9685 | 160.3 | 23.5 | 20.5 | 19.078 |
| 350 | 10.9818 | 158.3 | 25.3 | 21.8 | 20.416 |
| 400 | 10.9963 | 156.4 | 26.7 | 22.7 | 21.417 |
| 450 | 11.0113 | 154.4 | 28.0 | 23.4 | 22.183 |
| 500 | 11.0270 | 152.3 | 29.1 | 24.0 | 22.783 |
| 600 | 11.0603 | 148.2 | 31.0 | 24.7 | 23.662 |
| 700 | 11.0956 | 144.0 | 32.7 | 25.2 | 24.286 |
| 800 | 11.1328 | 139.7 | 34.4 | 25.5 | 24.768 |
| 900 | 11.1721 | 135.3 | 36.2 | 25.8 | 25.173 |
| 1000 | 11.2137 | 130.7 | 38.0 | 25.9 | 25.537 |

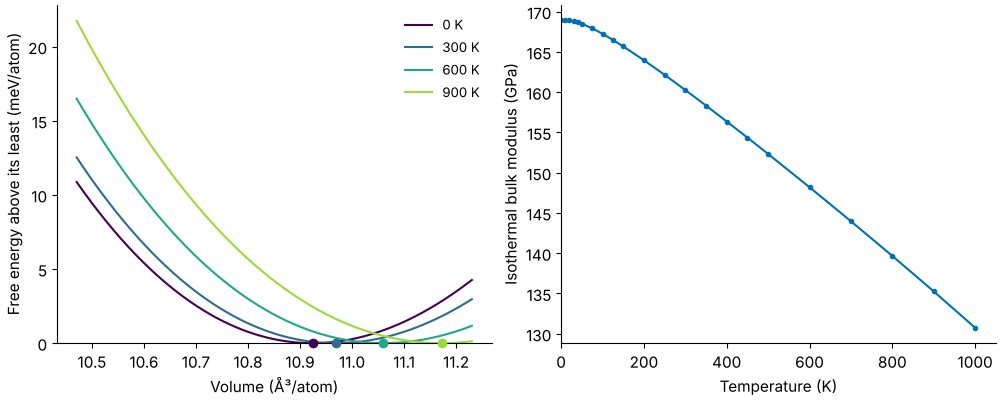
The fitted quasi-harmonic free energy of F1 against volume, each curve measured from its own lowest value, with a dot on each minimum that lies inside the range (left). The bulk modulus is the curvature at the minimum (right).

### Error bars

The first-order calculation was repeated with a supercell of 1800 atoms, a mesh of 8×6×6 and strains of ±1.0%. Its lowest mode is 0.55 THz. At 300 K the two runs give the following.

| Run | α along a (10⁻⁶/K) | along b | along c | α volume | γ = αBV/Cv | Static B (GPa) | Cp (J/(K mol of atoms)) | Entropy (J/(K mol of atoms)) |
| --- | --- | --- | --- | --- | --- | --- | --- | --- |
| Main | 10.02 | 8.16 | 2.59 | 20.50 | 1.23 | 173.11 | 18.94 | 18.28 |
| Repeated | 10.03 | 8.10 | 2.58 | 20.39 | 1.23 | 173.03 | 18.94 | 18.28 |

The fit over volume was repeated without an outer volume.

| Fit | B (GPa) | α volume (10⁻⁶/K) |
| --- | --- | --- |
| All volumes | 160.26 | 23.52 |
| Without the smallest | 159.82 | 23.58 |
| Without the largest | 161.28 | 23.19 |

The potential was tested against r²SCAN+rVV10 (with 3 of the cell's spins up and 5 down, and U = 3.60 eV on Cu and 3.60 eV on Mn, from the calculation of U) in a cell of 30 atoms of F1, at rest and with every atom moved at random by about 0.06 Å along each axis, one way and then the opposite way. The part of the forces that changes sign is harmonic, and the part that keeps its sign is anharmonic.

| Part | DFT's rms force (eV/Å) | The potential's over DFT's, by least squares | Rms miss |
| --- | --- | --- | --- |
| Harmonic | 1.2941 | 0.97 | 6% |
| Anharmonic | 0.3450 | 1.01 | 10% |

Scaling each set of constants to match DFT gives a further row. The expansion goes as the cubic constants over the square of the harmonic ones, γ as their plain ratio, B as the harmonic ones, and the entropy as −1.5R times their logarithm.

| Value | Source | Arithmetic | Change |
| --- | --- | --- | --- |
| Volume expansion, first order (10⁻⁶/K) | supercell, mesh and strain | 20.39 − 20.50 | −0.11 |
| Volume expansion, first order (10⁻⁶/K) | the two theories | 23.52 − 20.50 | 3.02 |
| Volume expansion, first order (10⁻⁶/K) | the overall force ratio to DFT | 20.50 × (0.97²/1.01 − 1) | −1.40 |
| Volume expansion, quasi-harmonic over volume (10⁻⁶/K) | the two theories | 20.50 − 23.52 | −3.02 |
| Volume expansion, quasi-harmonic over volume (10⁻⁶/K) | the fit's range | 23.19 − 23.52 | −0.33 |
| Volume expansion, quasi-harmonic over volume (10⁻⁶/K) | the overall force ratio to DFT | 23.52 × (0.97²/1.01 − 1) | −1.61 |
| Grüneisen parameter, αBV/Cv | supercell, mesh and strain | 1.23 − 1.23 | 0.00 |
| Grüneisen parameter, αBV/Cv | the two theories | 3.02 × 0.0602, which is BV/Cv in 10⁶ K | 0.18 |
| Grüneisen parameter, αBV/Cv | the overall force ratio to DFT | 1.23 × (0.97/1.01 − 1) | −0.05 |
| Cp (J/(K mol of atoms)) | supercell, mesh and strain | 18.94 − 18.94 | 0.00 |
| Cp (J/(K mol of atoms)) | the expansion's bar | 2 × 3.33/20.50 × 0.15, which is Cp − Cv | 0.05 |
| Vibrational entropy (J/(K mol of atoms)) | supercell, mesh and strain | 18.28 − 18.28 | 0.00 |
| Vibrational entropy (J/(K mol of atoms)) | the overall force ratio to DFT | 1.5R × ln 0.97 | −0.38 |
| Static bulk modulus (GPa) | supercell, mesh and strain | 173.03 − 173.11 | −0.08 |
| Static bulk modulus (GPa) | the overall force ratio to DFT | 173.11 × (1/0.97 − 1) | 5.35 |
| Bulk modulus, quasi-harmonic over volume (GPa) | the fit's range | 161.28 − 160.26 | 1.02 |
| Bulk modulus, quasi-harmonic over volume (GPa) | the overall force ratio to DFT | 160.26 × (1/0.97 − 1) | 4.96 |

A value's bar is the root of the sum of the squares of its changes, and at least one in the last place that is printed.

## The polymorph's values

| At 300 K | Value | Error bar | The bar covers |
| --- | --- | --- | --- |
| Volume expansion, first order (10⁻⁶/K) | 20.5 | ±3.3 | supercell, mesh and strain; the two theories; the overall force ratio to DFT |
| Volume expansion, quasi-harmonic over volume (10⁻⁶/K) | 23.5 | ±3.4 | the two theories; the fit's range; the overall force ratio to DFT |
| Grüneisen parameter, αBV/Cv | 1.23 | ±0.19 | supercell, mesh and strain; the two theories; the overall force ratio to DFT |
| Cp (J/(K mol of atoms)) | 18.94 | ±0.05 | supercell, mesh and strain; the expansion's bar |
| Vibrational entropy (J/(K mol of atoms)) | 18.28 | ±0.38 | supercell, mesh and strain; the overall force ratio to DFT |
| Static bulk modulus (GPa) | 173.1 | ±5.4 | supercell, mesh and strain; the overall force ratio to DFT |
| Bulk modulus, quasi-harmonic over volume (GPa) | 160.3 | ±5.1 | the fit's range; the overall force ratio to DFT |
| Cp (J/(g K)) | 0.460 | ±0.001 | supercell, mesh and strain; the expansion's bar |
| Debye temperature of the hot limit, from the mean square frequency (K) | 778 | not calculated | nothing |

The linear expansion of F1 at 300 K, to first order and in 10⁻⁶/K, is:

| Run | Along a | Along b | Along c | Least principal value | Middle | Greatest |
| --- | --- | --- | --- | --- | --- | --- |
| Main | 10.0 | 8.2 | 2.6 | 2.4 | 6.9 | 11.3 |
| Repeated with other settings | 10.0 | 8.1 | 2.6 | 2.3 | 6.9 | 11.1 |

As a test, six supercells were drawn from the harmonic phonons' own distribution of displacements, with zero-point motion. This is the rms force that the harmonic constants miss in them, as a share of the whole, at the first of 100, 300 and 600 K where it passes 40%. The test's supercell is smaller than the phonons', and has harmonic constants of its own. A large share need not shift an element's mean frequency much.

| T (K) | All atoms of F1 | O | Mn | Cu | Sn |
| --- | --- | --- | --- | --- | --- |
| 600 | 35% | 34% | 25% | 54% | 30% |

No bar covers anharmonicity beyond the quasi-harmonic level or the functional's error. The test against DFT enters only as overall ratios of the forces in a fixed cell, and strains nothing, so the potential's error can be far over these bars, most of all in the bulk modulus. The potential has no spins, so magnetic order, its heat capacity and its coupling to the lattice are left out. For Cu in F1 54% of the rms force isn't harmonic at 600 K, so that element's motion is rough from there. No separate long-range electric term is added to the phonons, so the splitting of longitudinal from transverse optical modes is missing at Γ and rough near it. Values above room temperature assume that the phase survives.
